# Local structure and the atoms' vibrations: K7Na7Tl7Ag7Hg8O18, polymorph F1

The nominal charges in K7Na7Tl7Ag7Hg8O18 are K +1, Na +1, Tl +1, Ag +1, Hg +1 and O -2.

The phonons here are calculated in the learned interatomic potential that was used for the structure search.

Total scattering and X-ray absorption fine structure see distances between atoms, blurred by vibration. Neighbours tend to move together, so the blur is less than their separate motions would give. For two atoms joined by the unit vector d, the mean square relative displacement is σ² = d·U₁·d + d·U₂·d − 2⟨(d·u₁)(d·u₂)⟩, where U is an atom's own mean square displacement and the last term is summed over all the phonons with their phases.

Polymorph F1's values are those of ordering F1-1 (P1, 54 atoms) alone. It stands for 100% of the weight at 300 K, which is its own and that of any other orderings that weren't calculated and are assigned to it. It is periodic, so disorder among the sites isn't included.

## Polymorph F1

The phonons are the learned potential's, from a supercell of 2268 atoms and a mesh of 8×6×6 wave vectors. Distances are those of its static structure, with no thermal expansion.

### Near contacts

Each row is a set of contacts that symmetry makes equal, in the first shell of its two elements. Two elements are listed if their shortest distance is within 1.25 times the larger of their nearest-neighbour distances. A shell ends at the widest gap in their distances that begins within 1.35 times the shortest. σ² is in Å². The last column is the share of the two atoms' separate motion at 300 K that their moving together removes.

| Pair | Length (Å) | In the primitive cell | σ² at 20 K | σ² at 100 K | σ² at 200 K | σ² at 300 K | σ² at 450 K | σ² at 600 K | Correlation |
| --- | --- | --- | --- | --- | --- | --- | --- | --- | --- |
| Na–O | 2.221 | 1 | 0.0050 | 0.0052 | 0.0061 | 0.0077 | 0.0104 | 0.0133 | 71% |
| Na–O | 2.224 | 1 | 0.0053 | 0.0055 | 0.0066 | 0.0083 | 0.0114 | 0.0146 | 77% |
| Na–O | 2.229 | 1 | 0.0054 | 0.0057 | 0.0070 | 0.0089 | 0.0122 | 0.0158 | 76% |
| Na–O | 2.243 | 1 | 0.0047 | 0.0053 | 0.0069 | 0.0089 | 0.0123 | 0.0158 | 67% |
| Na–O | 2.246 | 1 | 0.0051 | 0.0056 | 0.0070 | 0.0090 | 0.0124 | 0.0160 | 70% |
| Na–O | 2.248 | 1 | 0.0053 | 0.0057 | 0.0071 | 0.0091 | 0.0125 | 0.0161 | 70% |
| Na–O | 2.268 | 1 | 0.0056 | 0.0059 | 0.0073 | 0.0094 | 0.0130 | 0.0168 | 68% |
| Na–O | 2.284 | 1 | 0.0059 | 0.0062 | 0.0078 | 0.0101 | 0.0140 | 0.0181 | 69% |
| Na–O | 2.287 | 1 | 0.0061 | 0.0066 | 0.0084 | 0.0111 | 0.0154 | 0.0201 | 71% |
| Na–O | 2.288 | 1 | 0.0060 | 0.0063 | 0.0080 | 0.0104 | 0.0144 | 0.0187 | 68% |
| Na–O | 2.291 | 1 | 0.0059 | 0.0064 | 0.0082 | 0.0106 | 0.0148 | 0.0192 | 66% |
| Na–O | 2.303 | 1 | 0.0056 | 0.0062 | 0.0082 | 0.0108 | 0.0152 | 0.0197 | 60% |
| Na–O | 2.310 | 1 | 0.0064 | 0.0068 | 0.0088 | 0.0116 | 0.0162 | 0.0211 | 64% |
| Na–O | 2.311 | 1 | 0.0062 | 0.0066 | 0.0085 | 0.0112 | 0.0156 | 0.0203 | 61% |
| Na–O | 2.321 | 1 | 0.0062 | 0.0069 | 0.0092 | 0.0122 | 0.0172 | 0.0223 | 62% |
| Na–O | 2.326 | 1 | 0.0067 | 0.0072 | 0.0094 | 0.0125 | 0.0177 | 0.0230 | 64% |
| Na–O | 2.333 | 1 | 0.0067 | 0.0072 | 0.0095 | 0.0126 | 0.0177 | 0.0231 | 66% |
| Na–O | 2.353 | 1 | 0.0067 | 0.0074 | 0.0100 | 0.0133 | 0.0188 | 0.0246 | 57% |
| Na–O | 2.372 | 1 | 0.0068 | 0.0078 | 0.0109 | 0.0147 | 0.0209 | 0.0274 | 59% |
| Na–O | 2.383 | 1 | 0.0075 | 0.0086 | 0.0123 | 0.0168 | 0.0240 | 0.0315 | 57% |
| Na–O | 2.385 | 1 | 0.0070 | 0.0077 | 0.0104 | 0.0139 | 0.0198 | 0.0258 | 57% |
| Na–O | 2.398 | 1 | 0.0076 | 0.0093 | 0.0139 | 0.0192 | 0.0277 | 0.0364 | 55% |
| Na–O | 2.417 | 1 | 0.0077 | 0.0103 | 0.0158 | 0.0222 | 0.0322 | 0.0424 | 48% |
| Na–O | 2.435 | 1 | 0.0077 | 0.0089 | 0.0127 | 0.0175 | 0.0250 | 0.0328 | 49% |
| Na–O | 2.437 | 1 | 0.0085 | 0.0100 | 0.0148 | 0.0205 | 0.0296 | 0.0389 | 43% |
| Na–O | 2.455 | 1 | 0.0095 | 0.0147 | 0.0248 | 0.0356 | 0.0523 | 0.0692 | 48% |
| Na–O | 2.574 | 1 | 0.0095 | 0.0131 | 0.0210 | 0.0298 | 0.0436 | 0.0575 | 23% |
| Na–O | 2.591 | 1 | 0.0082 | 0.0113 | 0.0176 | 0.0247 | 0.0359 | 0.0474 | 18% |
| Na–O | 2.632 | 1 | 0.0121 | 0.0245 | 0.0437 | 0.0639 | 0.0946 | 0.1256 | −2% |
| K–O | 2.525 | 1 | 0.0045 | 0.0052 | 0.0069 | 0.0092 | 0.0128 | 0.0167 | 63% |
| K–O | 2.527 | 1 | 0.0052 | 0.0056 | 0.0074 | 0.0097 | 0.0137 | 0.0178 | 71% |
| K–O | 2.562 | 1 | 0.0054 | 0.0061 | 0.0082 | 0.0110 | 0.0156 | 0.0204 | 78% |
| K–O | 2.566 | 1 | 0.0046 | 0.0053 | 0.0072 | 0.0096 | 0.0135 | 0.0175 | 60% |
| K–O | 2.594 | 1 | 0.0066 | 0.0076 | 0.0109 | 0.0150 | 0.0215 | 0.0282 | 75% |
| K–O | 2.631 | 1 | 0.0053 | 0.0067 | 0.0101 | 0.0139 | 0.0199 | 0.0262 | 53% |
| K–O | 2.654 | 1 | 0.0068 | 0.0081 | 0.0120 | 0.0166 | 0.0240 | 0.0315 | 64% |
| K–O | 2.656 | 1 | 0.0056 | 0.0073 | 0.0111 | 0.0154 | 0.0222 | 0.0292 | 47% |
| K–O | 2.685 | 1 | 0.0070 | 0.0085 | 0.0127 | 0.0177 | 0.0256 | 0.0337 | 55% |
| K–O | 2.710 | 1 | 0.0063 | 0.0087 | 0.0136 | 0.0191 | 0.0278 | 0.0366 | 44% |
| K–O | 2.710 | 1 | 0.0066 | 0.0087 | 0.0133 | 0.0187 | 0.0270 | 0.0356 | 51% |
| K–O | 2.713 | 1 | 0.0071 | 0.0091 | 0.0141 | 0.0197 | 0.0286 | 0.0377 | 55% |
| K–O | 2.757 | 1 | 0.0079 | 0.0098 | 0.0151 | 0.0212 | 0.0309 | 0.0407 | 45% |
| K–O | 2.760 | 1 | 0.0079 | 0.0100 | 0.0155 | 0.0218 | 0.0317 | 0.0418 | 42% |
| K–O | 2.770 | 1 | 0.0080 | 0.0107 | 0.0170 | 0.0241 | 0.0352 | 0.0465 | 38% |
| K–O | 2.782 | 1 | 0.0077 | 0.0109 | 0.0177 | 0.0253 | 0.0370 | 0.0488 | 36% |
| K–O | 2.794 | 1 | 0.0072 | 0.0093 | 0.0143 | 0.0201 | 0.0292 | 0.0384 | 36% |
| K–O | 2.810 | 1 | 0.0068 | 0.0107 | 0.0178 | 0.0255 | 0.0374 | 0.0494 | 28% |
| K–O | 2.833 | 1 | 0.0089 | 0.0128 | 0.0211 | 0.0303 | 0.0445 | 0.0588 | 41% |
| K–O | 2.839 | 1 | 0.0084 | 0.0111 | 0.0175 | 0.0249 | 0.0363 | 0.0480 | 45% |
| K–O | 2.856 | 1 | 0.0082 | 0.0116 | 0.0189 | 0.0270 | 0.0395 | 0.0522 | 34% |
| K–O | 2.868 | 1 | 0.0087 | 0.0152 | 0.0265 | 0.0384 | 0.0567 | 0.0751 | 20% |
| K–O | 2.915 | 1 | 0.0092 | 0.0137 | 0.0229 | 0.0329 | 0.0484 | 0.0640 | 22% |
| K–O | 2.968 | 1 | 0.0114 | 0.0205 | 0.0364 | 0.0532 | 0.0789 | 0.1047 | 11% |
| K–O | 2.996 | 1 | 0.0107 | 0.0183 | 0.0320 | 0.0466 | 0.0690 | 0.0915 | 2% |
| K–O | 3.040 | 1 | 0.0133 | 0.0250 | 0.0452 | 0.0664 | 0.0987 | 0.1311 | 7% |
| K–O | 3.059 | 1 | 0.0129 | 0.0240 | 0.0432 | 0.0634 | 0.0942 | 0.1251 | 8% |
| K–O | 3.069 | 1 | 0.0110 | 0.0198 | 0.0350 | 0.0511 | 0.0756 | 0.1004 | 1% |
| K–O | 3.091 | 1 | 0.0099 | 0.0155 | 0.0263 | 0.0381 | 0.0562 | 0.0745 | 17% |
| K–O | 3.155 | 1 | 0.0096 | 0.0168 | 0.0293 | 0.0425 | 0.0629 | 0.0834 | 9% |
| Ag–O | 2.108 | 1 | 0.0029 | 0.0030 | 0.0034 | 0.0042 | 0.0055 | 0.0070 | 86% |
| Ag–O | 2.188 | 1 | 0.0036 | 0.0038 | 0.0046 | 0.0059 | 0.0081 | 0.0104 | 81% |
| Ag–O | 2.236 | 1 | 0.0041 | 0.0048 | 0.0064 | 0.0086 | 0.0121 | 0.0158 | 74% |
| Ag–O | 2.241 | 1 | 0.0041 | 0.0045 | 0.0058 | 0.0076 | 0.0106 | 0.0138 | 79% |
| Ag–O | 2.282 | 1 | 0.0037 | 0.0045 | 0.0063 | 0.0085 | 0.0119 | 0.0156 | 70% |
| Ag–O | 2.301 | 1 | 0.0045 | 0.0053 | 0.0075 | 0.0102 | 0.0145 | 0.0190 | 71% |
| Ag–O | 2.345 | 1 | 0.0048 | 0.0055 | 0.0077 | 0.0105 | 0.0149 | 0.0195 | 69% |
| Hg–O | 1.966 | 1 | 0.0018 | 0.0019 | 0.0019 | 0.0021 | 0.0025 | 0.0031 | 91% |
| Hg–O | 1.968 | 1 | 0.0019 | 0.0019 | 0.0019 | 0.0021 | 0.0026 | 0.0031 | 91% |
| Hg–O | 1.980 | 1 | 0.0020 | 0.0020 | 0.0022 | 0.0024 | 0.0030 | 0.0037 | 92% |
| Hg–O | 2.003 | 1 | 0.0021 | 0.0021 | 0.0022 | 0.0025 | 0.0031 | 0.0038 | 90% |
| Hg–O | 2.021 | 1 | 0.0021 | 0.0021 | 0.0023 | 0.0026 | 0.0032 | 0.0039 | 91% |
| Hg–O | 2.024 | 1 | 0.0022 | 0.0022 | 0.0024 | 0.0027 | 0.0034 | 0.0042 | 90% |
| Hg–O | 2.048 | 1 | 0.0023 | 0.0024 | 0.0026 | 0.0031 | 0.0040 | 0.0050 | 88% |
| Hg–O | 2.055 | 1 | 0.0024 | 0.0024 | 0.0027 | 0.0031 | 0.0040 | 0.0050 | 88% |
| Hg–O | 2.162 | 1 | 0.0028 | 0.0032 | 0.0039 | 0.0049 | 0.0067 | 0.0086 | 82% |
| Tl–O | 2.144 | 1 | 0.0025 | 0.0026 | 0.0030 | 0.0036 | 0.0048 | 0.0060 | 84% |
| Tl–O | 2.165 | 1 | 0.0028 | 0.0029 | 0.0033 | 0.0040 | 0.0054 | 0.0068 | 87% |
| Tl–O | 2.185 | 1 | 0.0028 | 0.0029 | 0.0034 | 0.0042 | 0.0057 | 0.0072 | 81% |
| Tl–O | 2.193 | 1 | 0.0028 | 0.0030 | 0.0035 | 0.0043 | 0.0058 | 0.0074 | 82% |
| Tl–O | 2.194 | 1 | 0.0028 | 0.0029 | 0.0035 | 0.0043 | 0.0058 | 0.0074 | 81% |
| Tl–O | 2.214 | 1 | 0.0029 | 0.0032 | 0.0039 | 0.0049 | 0.0066 | 0.0085 | 79% |
| Tl–O | 2.232 | 1 | 0.0030 | 0.0035 | 0.0045 | 0.0058 | 0.0080 | 0.0104 | 76% |
| Tl–O | 2.233 | 1 | 0.0030 | 0.0034 | 0.0043 | 0.0055 | 0.0076 | 0.0098 | 81% |
| Tl–O | 2.238 | 1 | 0.0033 | 0.0036 | 0.0045 | 0.0058 | 0.0080 | 0.0104 | 77% |
| Tl–O | 2.268 | 1 | 0.0035 | 0.0040 | 0.0053 | 0.0070 | 0.0098 | 0.0128 | 74% |
| Tl–O | 2.270 | 1 | 0.0034 | 0.0036 | 0.0045 | 0.0058 | 0.0081 | 0.0104 | 76% |
| Tl–O | 2.274 | 1 | 0.0034 | 0.0039 | 0.0051 | 0.0067 | 0.0094 | 0.0122 | 76% |
| Tl–O | 2.292 | 1 | 0.0036 | 0.0040 | 0.0051 | 0.0067 | 0.0094 | 0.0122 | 76% |
| Tl–O | 2.295 | 1 | 0.0034 | 0.0040 | 0.0052 | 0.0069 | 0.0096 | 0.0125 | 75% |
| Tl–O | 2.302 | 1 | 0.0033 | 0.0040 | 0.0055 | 0.0073 | 0.0103 | 0.0134 | 69% |
| Tl–O | 2.317 | 1 | 0.0034 | 0.0038 | 0.0050 | 0.0065 | 0.0090 | 0.0116 | 76% |
| Tl–O | 2.351 | 1 | 0.0039 | 0.0046 | 0.0062 | 0.0083 | 0.0118 | 0.0154 | 78% |
| Tl–O | 2.380 | 1 | 0.0046 | 0.0054 | 0.0077 | 0.0104 | 0.0149 | 0.0196 | 67% |
| Tl–O | 2.459 | 1 | 0.0047 | 0.0059 | 0.0087 | 0.0120 | 0.0172 | 0.0226 | 67% |
| Tl–O | 2.501 | 1 | 0.0057 | 0.0081 | 0.0130 | 0.0185 | 0.0270 | 0.0357 | 51% |
| Tl–O | 2.524 | 1 | 0.0054 | 0.0075 | 0.0117 | 0.0165 | 0.0240 | 0.0317 | 72% |
| K–Na | 3.024 | 1 | 0.0065 | 0.0093 | 0.0150 | 0.0214 | 0.0314 | 0.0415 | 54% |
| K–Na | 3.099 | 1 | 0.0059 | 0.0076 | 0.0117 | 0.0165 | 0.0240 | 0.0317 | 50% |
| K–Na | 3.169 | 1 | 0.0062 | 0.0081 | 0.0126 | 0.0179 | 0.0261 | 0.0344 | 45% |
| K–Na | 3.257 | 1 | 0.0069 | 0.0096 | 0.0157 | 0.0224 | 0.0328 | 0.0434 | 49% |
| K–Na | 3.272 | 1 | 0.0066 | 0.0090 | 0.0145 | 0.0207 | 0.0303 | 0.0401 | 44% |
| K–Na | 3.276 | 1 | 0.0070 | 0.0097 | 0.0159 | 0.0227 | 0.0332 | 0.0440 | 43% |
| K–Na | 3.297 | 1 | 0.0065 | 0.0090 | 0.0145 | 0.0206 | 0.0302 | 0.0399 | 36% |
| K–Na | 3.402 | 1 | 0.0070 | 0.0097 | 0.0159 | 0.0227 | 0.0333 | 0.0441 | 39% |
| K–Na | 3.519 | 1 | 0.0072 | 0.0106 | 0.0176 | 0.0253 | 0.0372 | 0.0492 | 34% |
| K–Na | 3.569 | 1 | 0.0076 | 0.0116 | 0.0197 | 0.0284 | 0.0418 | 0.0554 | 25% |
| K–Na | 3.685 | 1 | 0.0073 | 0.0110 | 0.0184 | 0.0264 | 0.0389 | 0.0515 | 33% |
| K–Na | 3.711 | 1 | 0.0084 | 0.0134 | 0.0231 | 0.0336 | 0.0496 | 0.0658 | 34% |
| Ag–Hg | 2.624 | 1 | 0.0014 | 0.0018 | 0.0029 | 0.0041 | 0.0060 | 0.0079 | 83% |
| Ag–Hg | 2.789 | 1 | 0.0022 | 0.0037 | 0.0065 | 0.0095 | 0.0141 | 0.0187 | 78% |
| Ag–Hg | 2.819 | 1 | 0.0023 | 0.0039 | 0.0071 | 0.0104 | 0.0154 | 0.0205 | 77% |
| Ag–Hg | 2.888 | 1 | 0.0030 | 0.0061 | 0.0114 | 0.0168 | 0.0251 | 0.0333 | 75% |
| Ag–Hg | 2.907 | 1 | 0.0026 | 0.0052 | 0.0096 | 0.0141 | 0.0210 | 0.0279 | 57% |
| Ag–Hg | 2.922 | 1 | 0.0031 | 0.0064 | 0.0119 | 0.0176 | 0.0262 | 0.0349 | 72% |
| Ag–Hg | 2.924 | 1 | 0.0033 | 0.0070 | 0.0132 | 0.0196 | 0.0292 | 0.0389 | 51% |
| Ag–Hg | 2.970 | 1 | 0.0034 | 0.0075 | 0.0142 | 0.0211 | 0.0314 | 0.0418 | 58% |
| Ag–Hg | 2.983 | 1 | 0.0040 | 0.0108 | 0.0208 | 0.0309 | 0.0463 | 0.0616 | 66% |
| Ag–Hg | 3.014 | 1 | 0.0028 | 0.0058 | 0.0109 | 0.0160 | 0.0239 | 0.0318 | 70% |
| Ag–Hg | 3.053 | 1 | 0.0043 | 0.0115 | 0.0221 | 0.0329 | 0.0492 | 0.0655 | 43% |
| Ag–Hg | 3.072 | 1 | 0.0034 | 0.0082 | 0.0156 | 0.0231 | 0.0345 | 0.0460 | 43% |
| Ag–Hg | 3.178 | 1 | 0.0029 | 0.0060 | 0.0112 | 0.0166 | 0.0248 | 0.0330 | 39% |
| Ag–Hg | 3.240 | 1 | 0.0050 | 0.0156 | 0.0304 | 0.0453 | 0.0678 | 0.0904 | 17% |
| Ag–Hg | 3.259 | 1 | 0.0042 | 0.0116 | 0.0223 | 0.0332 | 0.0496 | 0.0661 | 11% |
| Ag–Hg | 3.381 | 1 | 0.0040 | 0.0105 | 0.0202 | 0.0301 | 0.0450 | 0.0599 | 38% |
| Ag–Hg | 3.448 | 1 | 0.0053 | 0.0172 | 0.0336 | 0.0502 | 0.0751 | 0.1000 | 14% |
| Tl–Ag | 2.671 | 1 | 0.0016 | 0.0021 | 0.0035 | 0.0050 | 0.0073 | 0.0097 | 81% |
| Tl–Ag | 2.694 | 1 | 0.0017 | 0.0024 | 0.0041 | 0.0059 | 0.0088 | 0.0116 | 76% |
| Tl–Ag | 2.729 | 1 | 0.0018 | 0.0028 | 0.0049 | 0.0071 | 0.0105 | 0.0139 | 70% |
| Tl–Ag | 2.732 | 1 | 0.0018 | 0.0029 | 0.0049 | 0.0072 | 0.0106 | 0.0141 | 71% |
| Tl–Ag | 2.741 | 1 | 0.0019 | 0.0029 | 0.0050 | 0.0073 | 0.0108 | 0.0143 | 72% |
| Tl–Ag | 2.755 | 1 | 0.0018 | 0.0029 | 0.0049 | 0.0072 | 0.0106 | 0.0141 | 76% |
| Tl–Ag | 2.849 | 1 | 0.0023 | 0.0040 | 0.0073 | 0.0107 | 0.0158 | 0.0211 | 60% |
| Tl–Ag | 2.879 | 1 | 0.0029 | 0.0063 | 0.0117 | 0.0173 | 0.0258 | 0.0343 | 58% |
| Tl–Ag | 3.065 | 1 | 0.0042 | 0.0115 | 0.0222 | 0.0331 | 0.0494 | 0.0659 | 26% |
| Tl–Ag | 3.102 | 1 | 0.0046 | 0.0140 | 0.0272 | 0.0406 | 0.0607 | 0.0808 | 9% |

Where a shell is narrow, a measurement sees its thermal σ² and the static variance of its lengths added together. By kind, and split at any gap of over 0.2 Å, these are:

| Pair | Contacts in the primitive cell | Mean length (Å) | Static variance (Å²) | Thermal σ² at 20 K (Å²) | At 300 K | Range of lengths (Å) | Range of σ² at 300 K |
| --- | --- | --- | --- | --- | --- | --- | --- |
| Na–O | 29 | 2.351 | 0.0115 | 0.0068 | 0.0161 | 2.221 to 2.632 | 0.0077 to 0.0639 |
| K–O | 30 | 2.796 | 0.0305 | 0.0080 | 0.0276 | 2.525 to 3.155 | 0.0092 to 0.0664 |
| Ag–O | 7 | 2.243 | 0.0052 | 0.0040 | 0.0079 | 2.108 to 2.345 | 0.0042 to 0.0105 |
| Hg–O | 9 | 2.025 | 0.0033 | 0.0022 | 0.0028 | 1.966 to 2.162 | 0.0021 to 0.0049 |
| Tl–O | 21 | 2.287 | 0.0106 | 0.0035 | 0.0074 | 2.144 to 2.524 | 0.0036 to 0.0185 |
| K–Na | 12 | 3.357 | 0.0455 | 0.0069 | 0.0232 | 3.024 to 3.711 | 0.0165 to 0.0336 |
| Ag–Hg | 17 | 3.028 | 0.0441 | 0.0034 | 0.0230 | 2.624 to 3.448 | 0.0041 to 0.0502 |
| Tl–Ag | 10 | 2.822 | 0.0208 | 0.0025 | 0.0141 | 2.671 to 3.102 | 0.0050 to 0.0406 |

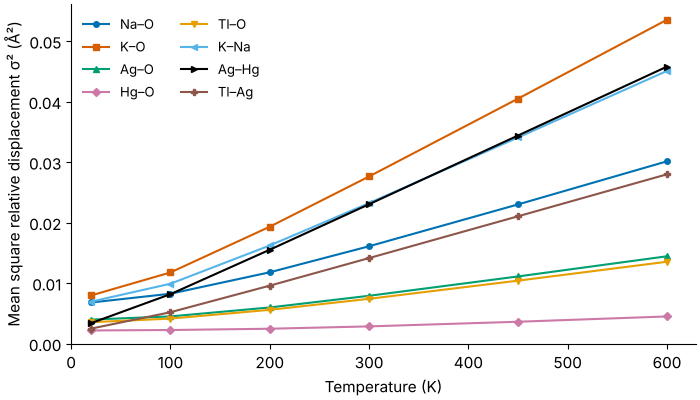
The mean σ² of each kind of near contact in F1. A stiff bond has a small value that rises slowly.

### Pair distribution

Every pair within 13.5 Å adds a Gaussian of variance σ² at its distance. With ρᵢⱼ(r) the pairs of two elements per Å and per atom, each counted from both of its atoms, ρ the atoms per Å³ and w an element's weight, G(r) = Σ wᵢ·wⱼ·ρᵢⱼ(r)/(⟨w⟩²·r) − 4πr·ρ. Here ρ = 1/18.976. For X-rays w is taken as the atomic number, and for neutrons it is the natural element's scattering length in pymatgen's table. At 300 K, in 1/Å²:

| r (Å) | X-rays | neutrons |
| --- | --- | --- |
| 1.20 | −0.79 | −0.79 |
| 1.30 | −0.86 | −0.86 |
| 1.40 | −0.93 | −0.93 |
| 1.50 | −0.99 | −0.99 |
| 1.60 | −1.06 | −1.06 |
| 1.70 | −1.13 | −1.13 |
| 1.80 | −1.19 | −1.19 |
| 1.90 | −1.15 | −0.92 |
| 2.00 | −0.79 | 0.37 |
| 2.10 | −0.89 | 0.02 |
| 2.20 | −0.60 | 0.81 |
| 2.30 | −0.78 | 0.59 |
| 2.40 | −1.16 | −0.28 |
| 2.50 | −1.26 | −0.66 |
| 2.60 | −0.53 | −0.46 |
| 2.70 | 0.56 | −0.16 |
| 2.80 | 0.87 | 0.01 |
| 2.90 | 0.84 | 0.19 |
| 3.00 | 0.86 | 0.38 |
| 3.10 | 1.03 | 0.60 |
| 3.20 | 1.38 | 0.86 |
| 3.30 | 1.68 | 0.99 |
| 3.40 | 1.57 | 0.86 |
| 3.50 | 1.18 | 0.52 |
| 3.60 | 0.76 | 0.16 |
| 3.70 | 0.16 | −0.17 |
| 3.80 | −0.40 | −0.38 |
| 3.90 | −0.76 | −0.39 |
| 4.00 | −0.88 | −0.32 |
| 4.10 | −0.86 | −0.30 |
| 4.20 | −0.71 | −0.30 |
| 4.30 | −0.38 | −0.24 |
| 4.40 | 0.09 | −0.13 |
| 4.50 | 0.24 | −0.13 |
| 4.60 | −0.12 | −0.26 |
| 4.70 | −0.46 | −0.27 |
| 4.80 | −0.56 | −0.19 |
| 4.90 | −0.61 | −0.16 |
| 5.00 | −0.63 | −0.14 |
| 5.10 | −0.57 | −0.08 |
| 5.20 | −0.46 | −0.01 |
| 5.30 | −0.43 | −0.01 |
| 5.40 | −0.36 | −0.09 |
| 5.50 | −0.13 | −0.13 |
| 5.60 | 0.18 | −0.06 |
| 5.70 | 0.42 | 0.08 |
| 5.80 | 0.54 | 0.21 |
| 5.90 | 0.61 | 0.26 |
| 6.00 | 0.69 | 0.26 |
| 6.10 | 0.73 | 0.23 |
| 6.20 | 0.62 | 0.18 |
| 6.30 | 0.42 | 0.15 |
| 6.40 | 0.26 | 0.13 |
| 6.50 | 0.22 | 0.12 |
| 6.60 | 0.23 | 0.12 |
| 6.70 | 0.18 | 0.11 |
| 6.80 | 0.07 | 0.13 |
| 6.90 | 0.02 | 0.21 |
| 7.00 | 0.07 | 0.31 |
| 7.10 | 0.11 | 0.33 |
| 7.20 | 0.11 | 0.26 |
| 7.30 | 0.00 | 0.14 |
| 7.40 | −0.26 | −0.05 |
| 7.50 | −0.60 | −0.28 |
| 7.60 | −0.83 | −0.43 |
| 7.70 | −0.88 | −0.46 |
| 7.80 | −0.80 | −0.43 |
| 7.90 | −0.66 | −0.40 |
| 8.00 | −0.52 | −0.38 |

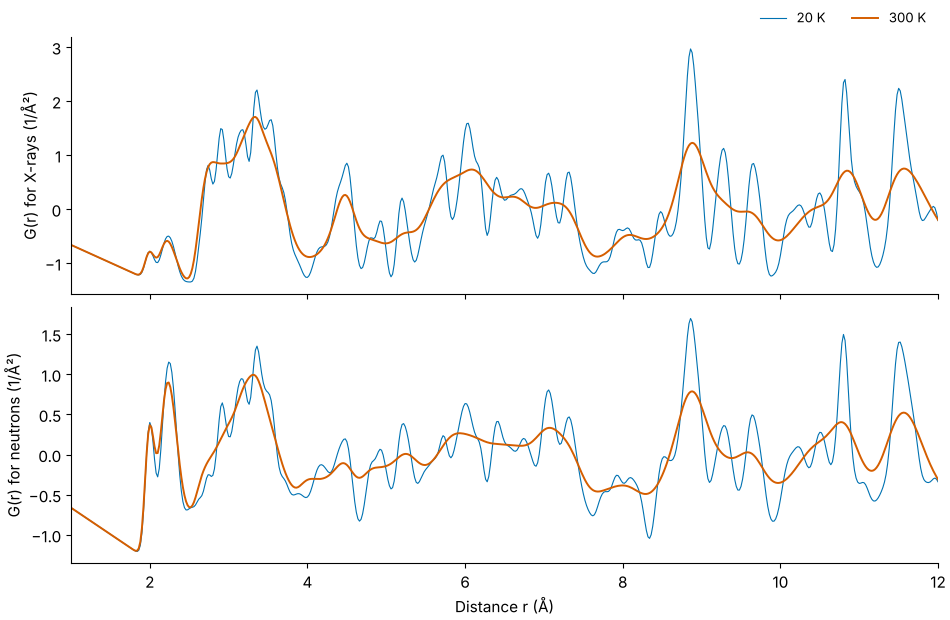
The reduced pair distribution function of F1 at 20 and 300 K, weighted for X-rays and for neutrons. The peaks' widths come from harmonic vibration alone, with no instrument's blur.

### Kinetic energies and isotopes

An atom's kinetic energy K is half of its share of every mode's energy, and its mean force constant is its mass times its mean square angular frequency. K exceeds the classical 3kT/2 by an amount that, when hot, goes as the force constant over the mass, so among one element's sites the stiffest draws the heavy isotopes most. Modes too soft to count elsewhere are given their classical energy here. For a nominal isotope one unit heavier than the element's mean mass m, whether or not it has one, ln β = (K/kT − 3/2)/(m + 1), to first order in the mass. For the first site below at 300 K that is (49.158/25.852 − 1.5)/(16.00 + 1) = 23.62×10⁻³. Between two phases at equilibrium the difference of their 1000 ln β is the vibrational part of the fractionation, per thousand. In the heaviest elements the nucleus's size matters more.

| Element | Atoms | Nearest neighbour (Å) | K at 20 K (meV) | K at 300 K | K at 600 K | Force constant (N/m) | 1000 ln β at 300 K | At 600 K |
| --- | --- | --- | --- | --- | --- | --- | --- | --- |
| O | 1 | 1.968 | 31.239 | 49.158 | 83.167 | 147 | 23.62 | 6.38 |
| O | 1 | 2.055 | 30.938 | 47.548 | 82.155 | 119 | 19.96 | 5.23 |
| O | 1 | 2.162 | 30.813 | 47.184 | 81.931 | 113 | 19.13 | 4.98 |
| O | 1 | 2.232 | 27.057 | 45.784 | 81.204 | 94 | 15.94 | 4.15 |
| O | 1 | 2.194 | 31.166 | 47.516 | 82.118 | 118 | 19.88 | 5.19 |
| O | 1 | 2.268 | 26.220 | 45.099 | 80.824 | 84 | 14.38 | 3.72 |
| O | 1 | 2.048 | 32.062 | 48.476 | 82.670 | 132 | 22.07 | 5.82 |
| O | 1 | 2.021 | 33.256 | 49.392 | 83.219 | 147 | 24.15 | 6.44 |
| O | 1 | 2.214 | 28.951 | 46.411 | 81.528 | 102 | 17.37 | 4.52 |
| O | 1 | 2.024 | 31.562 | 48.201 | 82.539 | 129 | 21.44 | 5.67 |
| O | 1 | 2.003 | 30.545 | 47.892 | 82.393 | 125 | 20.74 | 5.50 |
| O | 1 | 1.980 | 31.070 | 48.705 | 82.872 | 138 | 22.59 | 6.05 |
| O | 1 | 2.238 | 26.816 | 45.421 | 80.995 | 88 | 15.12 | 3.91 |
| O | 1 | 2.108 | 29.978 | 46.895 | 81.775 | 108 | 18.47 | 4.80 |
| O | 1 | 2.165 | 33.349 | 48.662 | 82.733 | 133 | 22.49 | 5.89 |
| O | 1 | 2.185 | 29.229 | 46.670 | 81.670 | 106 | 17.96 | 4.68 |
| O | 1 | 1.966 | 33.820 | 49.981 | 83.596 | 158 | 25.49 | 6.87 |
| O | 1 | 2.144 | 32.460 | 48.223 | 82.508 | 128 | 21.49 | 5.63 |
| Na | 1 | 2.221 | 20.079 | 42.640 | 79.531 | 73 | 6.23 | 1.59 |
| Na | 1 | 2.246 | 20.263 | 42.607 | 79.511 | 72 | 6.17 | 1.58 |
| Na | 1 | 2.243 | 20.986 | 42.895 | 79.662 | 77 | 6.64 | 1.70 |
| Na | 1 | 2.303 | 19.437 | 42.248 | 79.322 | 65 | 5.59 | 1.42 |
| Na | 1 | 2.291 | 17.083 | 41.545 | 78.962 | 52 | 4.46 | 1.13 |
| Na | 1 | 2.224 | 19.987 | 42.618 | 79.522 | 72 | 6.19 | 1.58 |
| Na | 1 | 2.310 | 18.677 | 41.956 | 79.171 | 59 | 5.12 | 1.30 |
| K | 1 | 2.527 | 12.433 | 40.358 | 78.356 | 50 | 1.52 | 0.39 |
| K | 1 | 2.710 | 12.186 | 40.148 | 78.246 | 43 | 1.32 | 0.33 |
| K | 1 | 2.594 | 11.873 | 40.180 | 78.264 | 44 | 1.35 | 0.34 |
| K | 1 | 2.685 | 11.510 | 40.014 | 78.179 | 39 | 1.19 | 0.30 |
| K | 1 | 2.770 | 12.033 | 40.130 | 78.237 | 42 | 1.30 | 0.33 |
| K | 1 | 2.525 | 13.882 | 40.713 | 78.537 | 61 | 1.87 | 0.47 |
| K | 1 | 2.654 | 10.382 | 39.827 | 78.084 | 33 | 1.01 | 0.25 |
| Ag | 1 | 2.301 | 9.101 | 39.654 | 77.997 | 76 | 0.31 | 0.08 |
| Ag | 1 | 2.236 | 8.228 | 39.550 | 77.947 | 67 | 0.27 | 0.07 |
| Ag | 1 | 2.188 | 8.065 | 39.572 | 77.959 | 69 | 0.28 | 0.07 |
| Ag | 1 | 2.108 | 9.092 | 39.859 | 78.109 | 95 | 0.38 | 0.10 |
| Ag | 1 | 2.624 | 10.014 | 39.821 | 78.081 | 90 | 0.37 | 0.09 |
| Ag | 1 | 2.241 | 9.080 | 39.682 | 78.013 | 78 | 0.32 | 0.08 |
| Ag | 1 | 2.282 | 9.404 | 39.707 | 78.025 | 81 | 0.33 | 0.08 |
| Hg | 1 | 1.966 | 8.886 | 40.312 | 78.380 | 269 | 0.29 | 0.08 |
| Hg | 1 | 1.980 | 8.688 | 40.156 | 78.288 | 238 | 0.26 | 0.07 |
| Hg | 1 | 2.162 | 7.639 | 39.551 | 77.950 | 126 | 0.15 | 0.04 |
| Hg | 1 | 2.911 | 4.939 | 38.999 | 77.667 | 35 | 0.04 | 0.01 |
| Hg | 1 | 2.003 | 8.159 | 40.027 | 78.218 | 215 | 0.24 | 0.06 |
| Hg | 1 | 2.547 | 5.199 | 39.029 | 77.682 | 40 | 0.05 | 0.01 |
| Hg | 1 | 2.789 | 5.560 | 39.074 | 77.704 | 47 | 0.06 | 0.01 |
| Hg | 1 | 2.048 | 8.441 | 39.972 | 78.181 | 202 | 0.23 | 0.06 |
| Tl | 1 | 2.193 | 8.940 | 39.756 | 78.054 | 162 | 0.18 | 0.05 |
| Tl | 1 | 2.144 | 9.273 | 39.873 | 78.115 | 182 | 0.21 | 0.05 |
| Tl | 1 | 2.185 | 9.230 | 39.784 | 78.068 | 167 | 0.19 | 0.05 |
| Tl | 1 | 2.194 | 8.629 | 39.698 | 78.025 | 153 | 0.17 | 0.04 |
| Tl | 1 | 2.274 | 6.836 | 39.314 | 77.827 | 88 | 0.10 | 0.03 |
| Tl | 1 | 2.165 | 8.594 | 39.739 | 78.047 | 160 | 0.18 | 0.05 |
| Tl | 1 | 2.232 | 8.769 | 39.653 | 78.000 | 145 | 0.16 | 0.04 |

## Limits

As a test, six supercells were drawn from the harmonic phonons' own distribution of displacements, with zero-point motion. This is the rms force that the harmonic constants miss in them, as a share of the whole, at the first of 100, 300 and 600 K where it passes 40%. The test's supercell is smaller than the phonons', and has harmonic constants of its own. A large share need not shift an element's mean frequency much.

| T (K) | All atoms of F1 | O | Na | K | Ag | Hg | Tl |
| --- | --- | --- | --- | --- | --- | --- | --- |
| 300 | 37% | 36% | 34% | 44% | 46% | 33% | 37% |
| 600 | 51% | 49% | 55% | 58% | 56% | 53% | 43% |

The motion is harmonic, so the peaks are symmetric. These values have no error bar of their own. In F1 51% of the rms force at 600 K isn't harmonic, so its values at that temperature and above are rough. For Ag in F1 46% of the rms force isn't harmonic at 300 K, so that element's motion is rough from there. No separate long-range electric term is added to the phonons, so the splitting of longitudinal from transverse optical modes is missing at Γ and rough near it. The Ag–Hg shell has no clear end, as the next distance after 3.448 Å is 3.627 Å. Neutrons are strongly absorbed by natural Hg, and that absorption is left out.
